# The search for the structures of SrLi2ThO4

The nominal charges in SrLi2ThO4 are Sr +2, Li +1, Th +4 and O -2. A search relaxed 9921 starts, in cells of up to 64 atoms, and found 653 distinct states, numbered from the lowest. These energies come from the open learned potential PET-OMat (pet-omat-s v1.0.0), an open potential that learned PBE, not from DFT, and are for static structures at zero pressure. They are in meV per atom above the lowest state. A structure is given by its space group, its conventional cell in Å and degrees, and one atom of each site, with its Wyckoff position and fractional coordinates. Wave vectors and meshes refer to the primitive cell that was calculated, which isn't always the one printed. An atom's neighbours are those within 1.2 times the distance of its nearest, with each distance scaled by the two atoms' covalent radii, and any within the sum of those radii.

## The course of the search

Of the states, 1 lies within 5 meV/atom of the lowest, 2 within 10, 41 within 25, 173 within 50 and 586 within 100. After the first search, 3 more lineages each began from starts of their own, and then all were merged. Before the merger the first search ended at 0.0 meV/atom, and the others at 0.0, 0.0 and 0.0. Of the single starts from known types or random cells, 5 relaxed straight to the lowest state, or were merged with one that did; a search can also get there by changing other states. Within 50 meV/atom of it, starts reached 169 states, 63 of them only once and 19 twice. By the Chao1 estimate about 98 more in that range were missed.

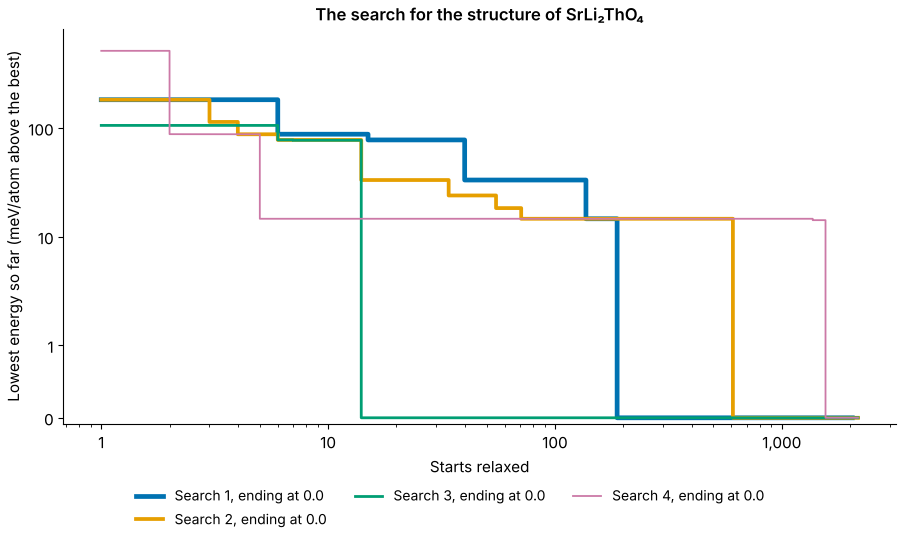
The lowest energy against the number of starts in 4 independent searches, which ended at 0.0, 0.0, 0.0 and 0.0 meV/atom above the lowest state. They were then merged, and 1,320 more starts, not shown, found nothing lower. The energy axis is linear up to 1 meV/atom and logarithmic above.

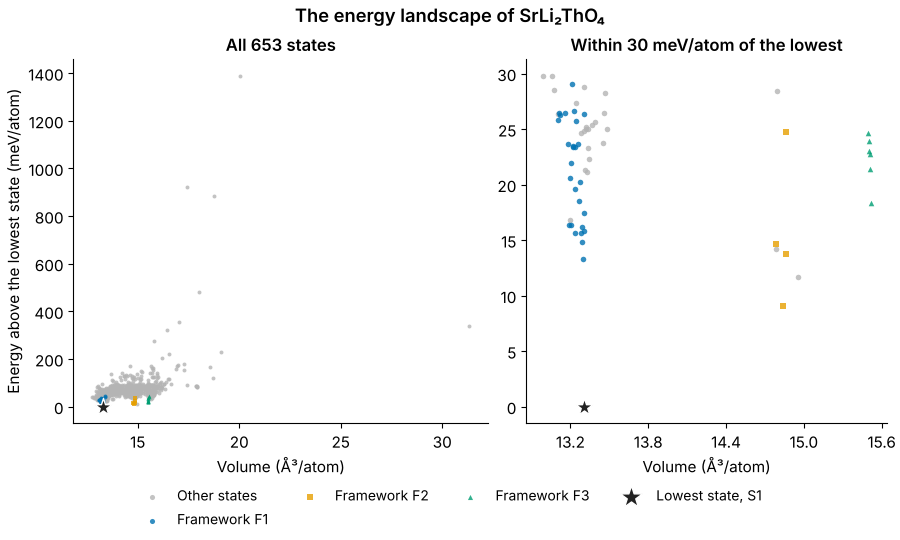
The energy and volume of the 653 states that the search relaxed fully, of which 63 lie within 30 meV/atom of the lowest. The lowest, S1, has space group P-1 and 13.31 Å³/atom. Only the lower starts were followed to the end, so high states are under-counted. A framework's colour marks any state that loosely matches its geometry, in a cell of any size.

## The low-lying structures

S1, with 16 atoms in the cell that was calculated:
P-1; a 5.852, b 5.950, c 6.267, α 94.9, β 90.5, γ 101.6
Sr 2i 0.710 0.339 0.421
Li 2i 0.124 0.089 0.367
Li 2i 0.184 0.718 0.146
Th 2i 0.705 0.804 0.061
O 2i 0.418 0.517 0.210
O 2i 0.581 0.991 0.774
O 2i 0.063 0.246 0.643
O 2i 0.941 0.192 0.123
Sr has 6 O at 2.51–2.65 Å; Li has 4 O at 1.96–2.07 Å; Th has 7 O at 2.36–2.45 Å.
Volume 13.31 Å³/atom. Energy 0.0 meV/atom.
By those neighbours, the Sr polyhedra share edges with one another and form chains; the Li polyhedra share corners and edges with one another and form chains; the Th polyhedra share edges with one another and form sheets. All the bonds between cations and anions together form a three-dimensional network.

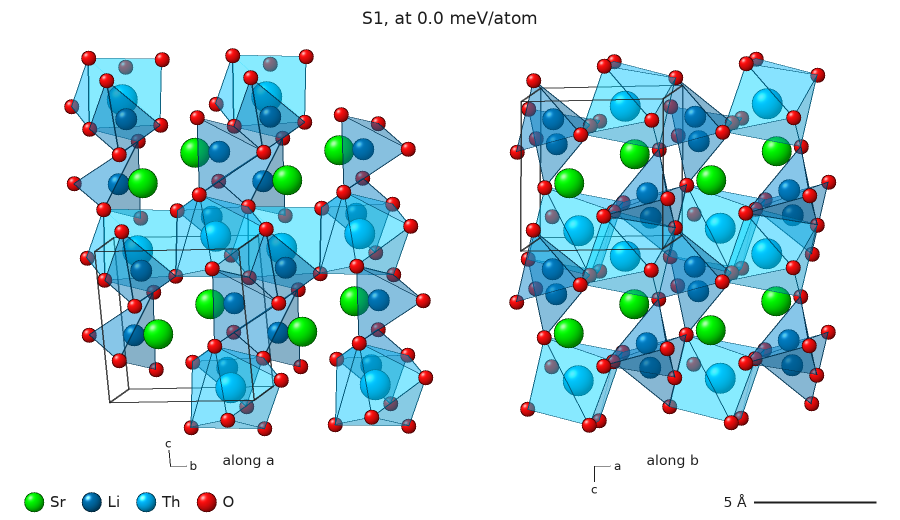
S1, at 0.0 meV/atom, seen along a (left) and along b (right), with its conventional cell outlined. Polyhedra are drawn round Li and Th, and the bonds of Sr are left out.

S2, with 64 atoms in the cell that was calculated:
P-1; a 5.448, b 7.322, c 11.909, α 90.2, β 90.0, γ 92.0
Sr 2i 0.460 0.114 0.362
Sr 2i 0.955 0.867 0.142
Li 2i 0.588 0.910 0.927
Li 2i 0.080 0.166 0.570
Li 2i 0.586 0.373 0.941
Li 2i 0.098 0.624 0.563
Th 2i 0.460 0.615 0.359
Th 2i 0.964 0.366 0.136
O 2i 0.738 0.140 0.029
O 2i 0.748 0.171 0.537
O 2i 0.203 0.140 0.192
O 2i 0.703 0.852 0.309
O 2i 0.766 0.592 0.027
O 2i 0.745 0.611 0.521
O 2i 0.222 0.607 0.198
O 2i 0.724 0.387 0.297
Sr has 6 O at 2.42–2.72 Å; Li has 3 or 4 O at 1.85–2.21 Å; Th has 6 O at 2.23–2.47 Å.
Volume 14.84 Å³/atom. Energy +9.1 meV/atom.
By those neighbours, the Sr polyhedra share corners and edges with one another and form sheets; the Li polyhedra share corners and edges with one another and form isolated groups and chains; the Th polyhedra share corners and edges with one another and form sheets. All the bonds between cations and anions together form a three-dimensional network.

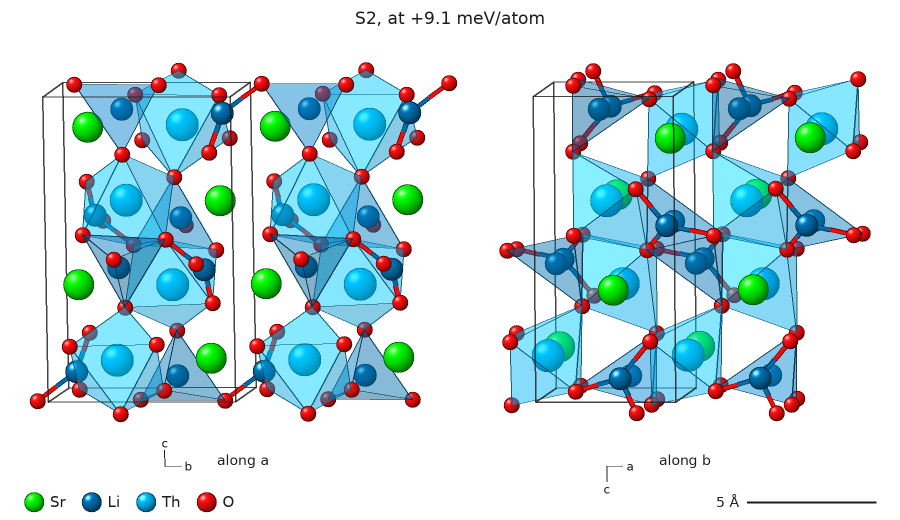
S2, at +9.1 meV/atom, seen along a (left) and along b (right), with its conventional cell outlined. Polyhedra are drawn round Li and Th where four to nine neighbours enclose it, and the bonds of Sr are left out.

S3, with 32 atoms in the cell that was calculated:
P21; a 5.463, b 11.931, c 7.350, α 90.0, β 92.4, γ 90.0
Sr 2a 0.711 0.639 0.234
Sr 2a 0.787 0.361 0.011
Li 2a 0.826 0.071 0.048
Li 2a 0.323 0.431 0.293
Li 2a 0.646 0.937 0.255
Li 2a 0.849 0.062 0.499
Th 2a 0.288 0.141 0.261
Th 2a 0.790 0.360 0.510
O 2a 0.001 0.980 0.265
O 2a 0.991 0.463 0.296
O 2a 0.494 0.039 0.050
O 2a 0.450 0.804 0.267
O 2a 0.042 0.192 0.026
O 2a 0.525 0.304 0.269
O 2a 0.496 0.021 0.491
O 2a 0.031 0.201 0.490
Sr has 6 O at 2.45–2.77 Å; Li has 3 or 4 O at 1.85–2.19 Å; Th has 6 O at 2.23–2.48 Å.
Volume 14.96 Å³/atom. Energy +11.6 meV/atom.
By those neighbours, the Sr polyhedra share corners and edges with one another and form sheets; the Li polyhedra share corners and edges with one another and form isolated groups; the Th polyhedra share corners and edges with one another and form sheets. All the bonds between cations and anions together form a three-dimensional network.

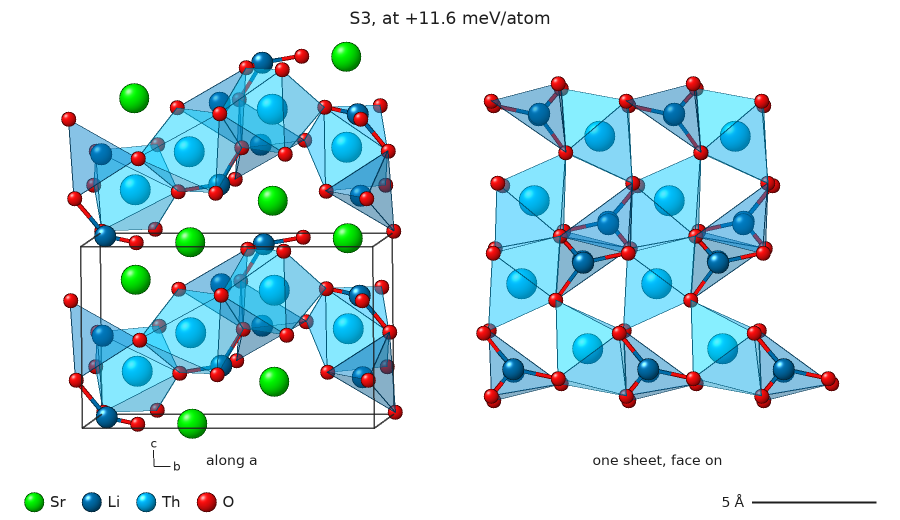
S3, at +11.6 meV/atom, seen along a (left) and as one sheet, face on (right), with its conventional cell outlined. Polyhedra are drawn round Li and Th where four to nine neighbours enclose it, and the bonds of Sr are left out.

S4, with 64 atoms in the cell that was calculated:
P1; a 5.870, b 11.875, c 13.446, α 68.0, β 84.6, γ 78.4
Sr 0.296 0.800 0.712
Sr 0.709 0.183 0.288
Sr 0.287 0.062 0.207
Sr 0.708 0.440 0.789
Sr 0.299 0.303 0.713
Sr 0.708 0.689 0.285
Sr 0.281 0.576 0.207
Sr 0.294 0.889 0.033
Li 0.125 0.045 0.820
Li 0.885 0.699 0.687
Li 0.175 0.683 0.925
Li 0.816 0.072 0.567
Li 0.121 0.298 0.315
Li 0.880 0.950 0.182
Li 0.187 0.924 0.427
Li 0.815 0.323 0.072
Li 0.164 0.507 0.820
Li 0.871 0.209 0.683
Li 0.172 0.186 0.926
Li 0.823 0.566 0.574
Li 0.121 0.794 0.317
Li 0.864 0.458 0.184
Li 0.182 0.426 0.425
Li 0.812 0.826 0.072
Th 0.701 0.944 0.789
Th 0.701 0.617 0.970
Th 0.290 0.134 0.531
Th 0.711 0.857 0.470
Th 0.290 0.391 0.035
Th 0.698 0.118 0.971
Th 0.300 0.631 0.530
Th 0.702 0.362 0.468
O 0.446 0.811 0.877
O 0.590 0.690 0.616
O 0.043 0.031 0.683
O 0.906 0.941 0.925
O 0.061 0.811 0.562
O 0.922 0.741 0.819
O 0.433 0.072 0.860
O 0.585 0.949 0.618
O 0.422 0.038 0.402
O 0.593 0.956 0.113
O 0.057 0.290 0.180
O 0.942 0.181 0.438
O 0.042 0.083 0.057
O 0.936 0.960 0.324
O 0.417 0.296 0.389
O 0.568 0.211 0.106
O 0.403 0.309 0.892
O 0.584 0.190 0.613
O 0.071 0.533 0.680
O 0.935 0.441 0.937
O 0.061 0.310 0.561
O 0.931 0.217 0.819
O 0.410 0.563 0.883
O 0.588 0.449 0.604
O 0.415 0.540 0.396
O 0.577 0.449 0.112
O 0.048 0.783 0.186
O 0.942 0.680 0.441
O 0.059 0.570 0.058
O 0.933 0.461 0.322
O 0.421 0.798 0.389
O 0.594 0.697 0.104
Sr has 6 or 7 O at 2.48–3.00 Å; Li has 3 or 4 O at 1.89–2.30 Å (uncounted ones from 2.38); Th has 6 or 7 O at 2.27–2.59 Å.
Volume 13.30 Å³/atom. Energy +13.3 meV/atom.
By those neighbours, the Sr polyhedra share corners and edges with one another and form sheets; the Li polyhedra share corners and edges with one another and form chains; the Th polyhedra share corners and edges with one another and form sheets. All the bonds between cations and anions together form a three-dimensional network.

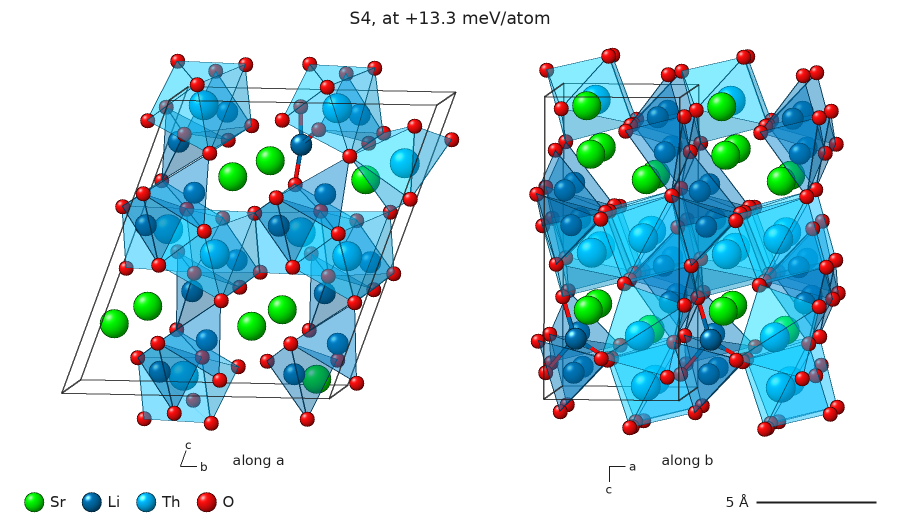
S4, at +13.3 meV/atom, seen along a (left) and along b (right), with its conventional cell outlined. Polyhedra are drawn round Li and Th where four to nine neighbours enclose it, and the bonds of Sr are left out.

S5, with 64 atoms in the cell that was calculated:
P1; a 9.124, b 9.135, c 13.098, α 104.4, β 104.2, γ 106.8
Sr 0.046 0.301 0.640
Sr 0.585 0.835 0.139
Sr 0.828 0.335 0.357
Sr 0.782 0.280 0.858
Sr 0.584 0.579 0.358
Sr 0.553 0.800 0.640
Sr 0.095 0.344 0.141
Sr 0.289 0.785 0.861
Li 0.158 0.442 0.929
Li 0.885 0.857 0.569
Li 0.730 0.037 0.427
Li 0.959 0.952 0.065
Li 0.918 0.671 0.933
Li 0.612 0.109 0.567
Li 0.515 0.265 0.438
Li 0.716 0.177 0.070
Li 0.694 0.898 0.928
Li 0.358 0.364 0.565
Li 0.284 0.482 0.429
Li 0.446 0.451 0.056
Li 0.431 0.173 0.944
Li 0.103 0.634 0.569
Li 0.015 0.767 0.438
Li 0.182 0.723 0.070
Th 0.065 0.072 0.361
Th 0.042 0.040 0.866
Th 0.797 0.547 0.635
Th 0.345 0.094 0.145
Th 0.532 0.533 0.857
Th 0.321 0.817 0.363
Th 0.302 0.053 0.642
Th 0.831 0.579 0.131
O 0.766 0.747 0.018
O 0.034 0.004 0.525
O 0.369 0.590 0.962
O 0.587 0.882 0.465
O 0.627 0.605 0.188
O 0.017 0.247 0.811
O 0.806 0.046 0.308
O 0.340 0.324 0.697
O 0.503 0.032 0.039
O 0.750 0.274 0.531
O 0.111 0.877 0.982
O 0.343 0.095 0.467
O 0.354 0.871 0.203
O 0.749 0.515 0.796
O 0.533 0.284 0.299
O 0.063 0.582 0.693
O 0.271 0.242 0.029
O 0.524 0.504 0.531
O 0.873 0.089 0.970
O 0.131 0.336 0.465
O 0.124 0.110 0.206
O 0.516 0.745 0.806
O 0.296 0.559 0.311
O 0.847 0.833 0.703
O 0.004 0.531 0.027
O 0.251 0.784 0.526
O 0.605 0.378 0.968
O 0.872 0.626 0.488
O 0.858 0.372 0.184
O 0.256 0.019 0.802
O 0.041 0.791 0.298
O 0.561 0.081 0.693
Sr has 6 O at 2.41–2.78 Å; Li has 2 to 4 O at 1.85–2.21 Å (uncounted ones from 2.30); Th has 6 O at 2.20–2.52 Å.
Volume 14.86 Å³/atom. Energy +13.7 meV/atom.
By those neighbours, the Sr polyhedra share corners and edges with one another and form a three-dimensional network; the Li polyhedra share corners and edges with one another and form isolated groups; the Th polyhedra share corners and edges with one another and form sheets. All the bonds between cations and anions together form a three-dimensional network.

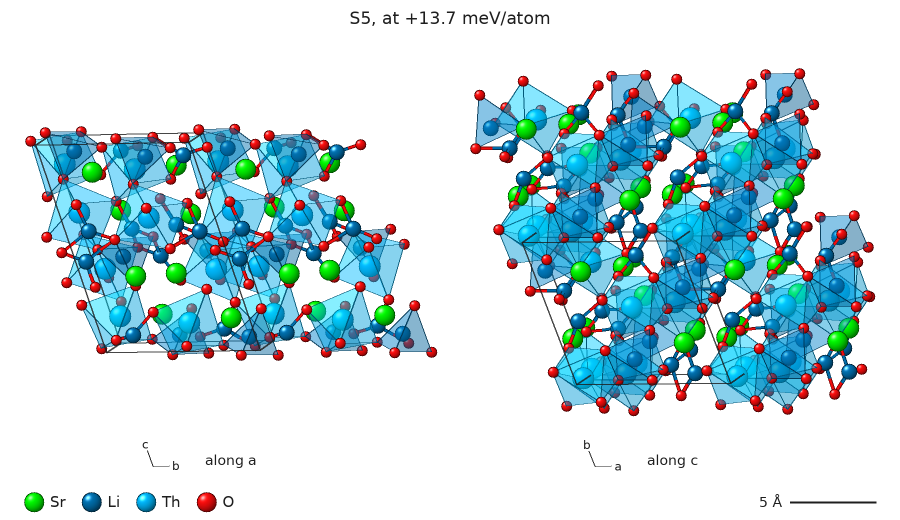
S5, at +13.7 meV/atom, seen along a (left) and along c (right), with its conventional cell outlined. Polyhedra are drawn round Li and Th where four to nine neighbours enclose it, and the bonds of Sr are left out.

S6, with 48 atoms in the cell that was calculated:
P21; a 3.663, b 11.901, c 5.429, α 90.0, β 91.5, γ 90.0
Sr 2a 0.979 0.145 0.719
Li 2a 0.009 0.438 0.648
Li 2a 0.445 0.070 0.180
Th 2a 0.505 0.864 0.793
O 2a 0.514 0.514 0.493
O 2a 0.983 0.459 0.999
O 2a 0.511 0.703 0.005
O 2a 0.004 0.308 0.439
Sr has 6 O at 2.46–2.71 Å; Li has 3 or 4 O at 1.88–2.25 Å; Th has 6 O at 2.24–2.44 Å.
Volume 14.79 Å³/atom. Energy +14.2 meV/atom.
By those neighbours, the Sr polyhedra share edges with one another and form chains; the Li polyhedra share corners and edges with one another and form chains; the Th polyhedra share edges with one another and form chains. All the bonds between cations and anions together form a three-dimensional network.

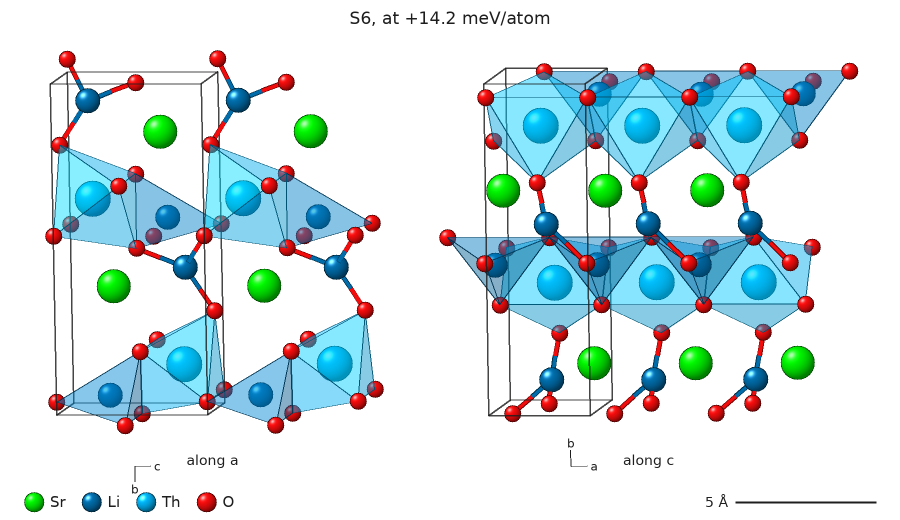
S6, at +14.2 meV/atom, seen along a (left) and along c (right), with its conventional cell outlined. Polyhedra are drawn round Li and Th where four to nine neighbours enclose it, and the bonds of Sr are left out.

S7, with 16 atoms in the cell that was calculated:
Pmc21; a 3.657, b 5.425, c 11.922, α 90.0, β 90.0, γ 90.0
Sr 2b 0.500 0.719 0.356
Li 2b 0.500 0.648 0.061
Li 2a 0.000 0.179 0.431
Th 2a 0.000 0.792 0.636
O 2a 0.000 0.494 0.987
O 2b 0.500 0.000 0.041
O 2a 0.000 0.005 0.797
O 2b 0.500 0.440 0.192
Sr has 6 O at 2.46–2.68 Å; Li has 2 or 4 O at 1.88–2.20 Å; Th has 6 O at 2.24–2.43 Å.
Volume 14.78 Å³/atom. Energy +14.6 meV/atom.
By those neighbours, the Sr polyhedra share edges with one another and form chains; the Li polyhedra share corners with one another and form chains; the Th polyhedra share edges with one another and form chains. All the bonds between cations and anions together form a three-dimensional network.

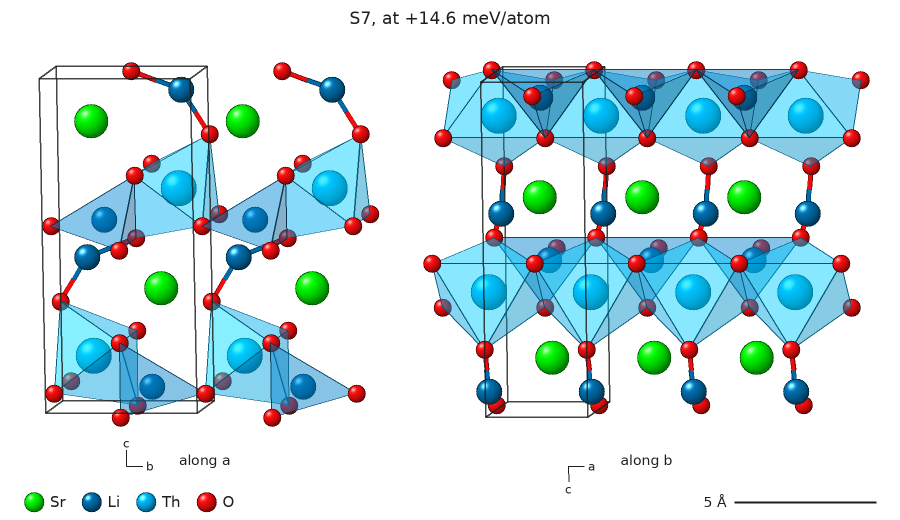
S7, at +14.6 meV/atom, seen along a (left) and along b (right), with its conventional cell outlined. Polyhedra are drawn round Li and Th where four to nine neighbours enclose it, and the bonds of Sr are left out.

S8, with 64 atoms in the cell that was calculated:
P1; a 5.864, b 11.894, c 13.458, α 67.7, β 84.7, γ 78.4
Sr 0.700 0.939 0.790
Sr 0.287 0.816 0.709
Sr 0.697 0.202 0.285
Sr 0.714 0.433 0.791
Sr 0.296 0.304 0.717
Sr 0.701 0.696 0.287
Sr 0.286 0.568 0.209
Sr 0.305 0.877 0.031
Li 0.126 0.041 0.823
Li 0.876 0.704 0.683
Li 0.189 0.678 0.925
Li 0.811 0.075 0.571
Li 0.108 0.304 0.311
Li 0.881 0.946 0.183
Li 0.183 0.926 0.431
Li 0.830 0.316 0.072
Li 0.130 0.545 0.816
Li 0.877 0.202 0.685
Li 0.180 0.176 0.930
Li 0.817 0.573 0.574
Li 0.129 0.785 0.318
Li 0.826 0.505 0.179
Li 0.175 0.433 0.426
Li 0.832 0.812 0.073
Th 0.707 0.613 0.964
Th 0.286 0.143 0.528
Th 0.286 0.058 0.209
Th 0.707 0.865 0.467
Th 0.297 0.386 0.031
Th 0.699 0.107 0.967
Th 0.296 0.636 0.533
Th 0.698 0.368 0.470
O 0.433 0.788 0.887
O 0.582 0.701 0.611
O 0.064 0.040 0.677
O 0.915 0.938 0.938
O 0.055 0.818 0.560
O 0.944 0.711 0.819
O 0.421 0.068 0.876
O 0.576 0.961 0.594
O 0.412 0.050 0.378
O 0.575 0.946 0.131
O 0.080 0.260 0.182
O 0.935 0.190 0.437
O 0.058 0.077 0.070
O 0.955 0.969 0.316
O 0.408 0.309 0.385
O 0.549 0.190 0.116
O 0.427 0.296 0.898
O 0.577 0.199 0.611
O 0.066 0.537 0.679
O 0.946 0.431 0.939
O 0.057 0.316 0.562
O 0.932 0.212 0.823
O 0.422 0.549 0.886
O 0.583 0.456 0.606
O 0.409 0.548 0.398
O 0.588 0.434 0.116
O 0.053 0.779 0.188
O 0.937 0.688 0.441
O 0.070 0.561 0.060
O 0.926 0.467 0.321
O 0.414 0.808 0.386
O 0.617 0.680 0.112
Sr has 6 or 7 O at 2.46–2.91 Å; Li has 4 O at 1.87–2.34 Å; Th has 6 or 7 O at 2.29–2.63 Å.
Volume 13.29 Å³/atom. Energy +14.8 meV/atom.
By those neighbours, the Sr polyhedra share corners and edges with one another and form chains; the Li polyhedra share corners and edges with one another and form sheets; the Th polyhedra share corners and edges with one another and form sheets. All the bonds between cations and anions together form a three-dimensional network.

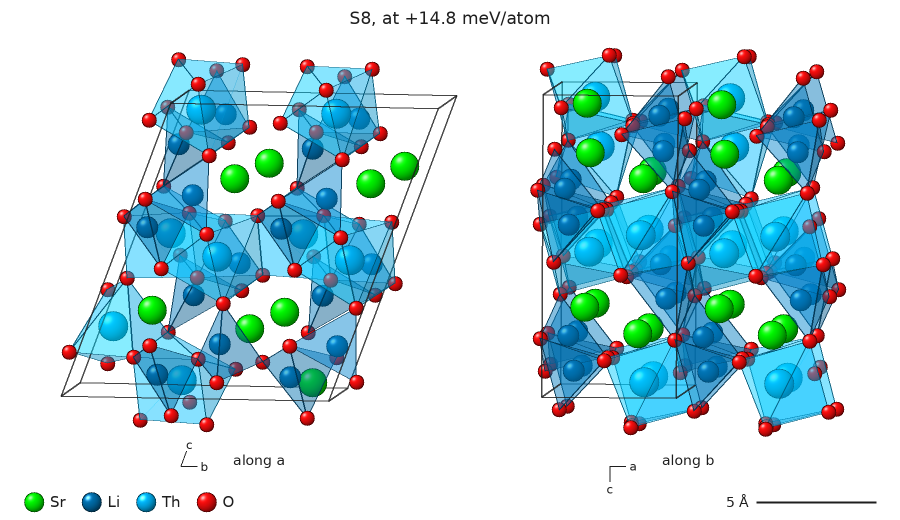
S8, at +14.8 meV/atom, seen along a (left) and along b (right), with its conventional cell outlined. Polyhedra are drawn round Li and Th, and the bonds of Sr are left out.

S9, with 48 atoms in the cell that was calculated:
P1; a 5.933, b 8.540, c 13.341, α 75.0, β 81.8, γ 79.0
Sr 0.325 0.481 0.902
Sr 0.332 0.149 0.571
Sr 0.661 0.184 0.760
Sr 0.334 0.824 0.238
Sr 0.666 0.855 0.427
Sr 0.809 0.053 0.120
Li 0.107 0.712 0.079
Li 0.893 0.283 0.922
Li 0.705 0.854 0.988
Li 0.286 0.159 0.010
Li 0.084 0.381 0.747
Li 0.909 0.953 0.585
Li 0.712 0.511 0.654
Li 0.282 0.825 0.680
Li 0.094 0.049 0.414
Li 0.909 0.619 0.254
Li 0.723 0.172 0.316
Li 0.288 0.494 0.345
Th 0.672 0.517 0.094
Th 0.803 0.723 0.785
Th 0.206 0.268 0.216
Th 0.801 0.392 0.453
Th 0.185 0.947 0.882
Th 0.195 0.612 0.546
O 0.525 0.699 0.942
O 0.000 0.324 0.059
O 0.285 0.551 0.190
O 0.188 0.606 0.725
O 0.805 0.400 0.263
O 0.750 0.450 0.806
O 0.006 0.708 0.935
O 0.496 0.310 0.069
O 0.511 0.390 0.596
O 0.991 0.957 0.727
O 0.244 0.220 0.858
O 0.185 0.277 0.394
O 0.810 0.063 0.930
O 0.749 0.120 0.475
O 0.003 0.378 0.601
O 0.483 0.939 0.741
O 0.505 0.056 0.269
O 0.994 0.626 0.394
O 0.247 0.885 0.526
O 0.223 0.937 0.055
O 0.807 0.730 0.605
O 0.758 0.746 0.137
O 0.016 0.045 0.277
O 0.488 0.613 0.402
Sr has 6 or 7 O at 2.44–2.87 Å; Li has 3 or 4 O at 1.89–2.30 Å (uncounted ones from 2.29); Th has 6 or 7 O at 2.30–2.68 Å.
Volume 13.29 Å³/atom. Energy +15.6 meV/atom.
By those neighbours, the Sr polyhedra share corners and edges with one another and form sheets; the Li polyhedra share corners and edges with one another and form chains; the Th polyhedra share corners and edges with one another and form sheets. All the bonds between cations and anions together form a three-dimensional network.

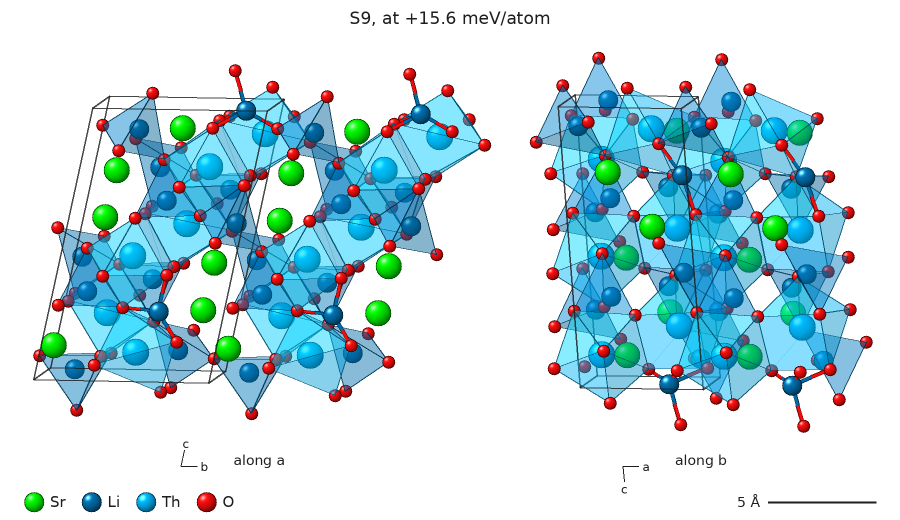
S9, at +15.6 meV/atom, seen along a (left) and along b (right), with its conventional cell outlined. Polyhedra are drawn round Li and Th where four to nine neighbours enclose it, and the bonds of Sr are left out.

S10, with 64 atoms in the cell that was calculated:
P1; a 8.343, b 8.555, c 13.709, α 100.3, β 99.1, γ 114.3
Sr 0.814 0.397 0.838
Sr 0.421 0.099 0.901
Sr 0.560 0.984 0.643
Sr 0.082 0.900 0.598
Sr 0.682 0.602 0.652
Sr 0.927 0.097 0.404
Sr 0.572 0.903 0.099
Sr 0.172 0.598 0.147
Li 0.807 0.173 0.998
Li 0.388 0.310 0.714
Li 0.477 0.812 0.814
Li 0.776 0.696 0.937
Li 0.121 0.698 0.789
Li 0.653 0.815 0.481
Li 0.726 0.300 0.566
Li 0.026 0.192 0.685
Li 0.373 0.199 0.541
Li 0.881 0.301 0.205
Li 0.982 0.805 0.318
Li 0.279 0.703 0.440
Li 0.628 0.706 0.292
Li 0.127 0.802 0.963
Li 0.223 0.310 0.064
Li 0.520 0.194 0.186
Th 0.691 0.523 0.110
Th 0.814 0.479 0.387
Th 0.944 0.020 0.859
Th 0.331 0.413 0.352
Th 0.057 0.987 0.139
Th 0.201 0.522 0.614
Th 0.308 0.485 0.890
Th 0.446 0.017 0.362
O 0.681 0.068 0.841
O 0.209 0.185 0.799
O 0.663 0.232 0.080
O 0.063 0.436 0.747
O 0.191 0.070 0.006
O 0.582 0.287 0.667
O 0.050 0.330 0.955
O 0.583 0.446 0.931
O 0.921 0.548 0.564
O 0.447 0.642 0.530
O 0.923 0.732 0.834
O 0.286 0.926 0.480
O 0.443 0.571 0.754
O 0.830 0.766 0.420
O 0.284 0.812 0.706
O 0.844 0.939 0.681
O 0.186 0.099 0.322
O 0.704 0.178 0.293
O 0.171 0.231 0.581
O 0.549 0.435 0.254
O 0.687 0.064 0.491
O 0.116 0.295 0.187
O 0.541 0.329 0.446
O 0.091 0.434 0.418
O 0.424 0.564 0.074
O 0.951 0.684 0.050
O 0.409 0.708 0.327
O 0.814 0.941 0.004
O 0.934 0.562 0.250
O 0.329 0.772 0.923
O 0.803 0.829 0.209
O 0.325 0.937 0.182
Sr has 6 or 7 O at 2.43–3.02 Å (uncounted ones from 3.03); Li has 3 or 4 O at 1.87–2.18 Å; Th has 7 O at 2.28–2.59 Å.
Volume 13.24 Å³/atom. Energy +15.7 meV/atom.
By those neighbours, the Sr polyhedra share corners and edges with one another and form a three-dimensional network; the Li polyhedra share corners and edges with one another and form sheets; the Th polyhedra share corners and edges with one another and form a three-dimensional network. All the bonds between cations and anions together form a three-dimensional network.

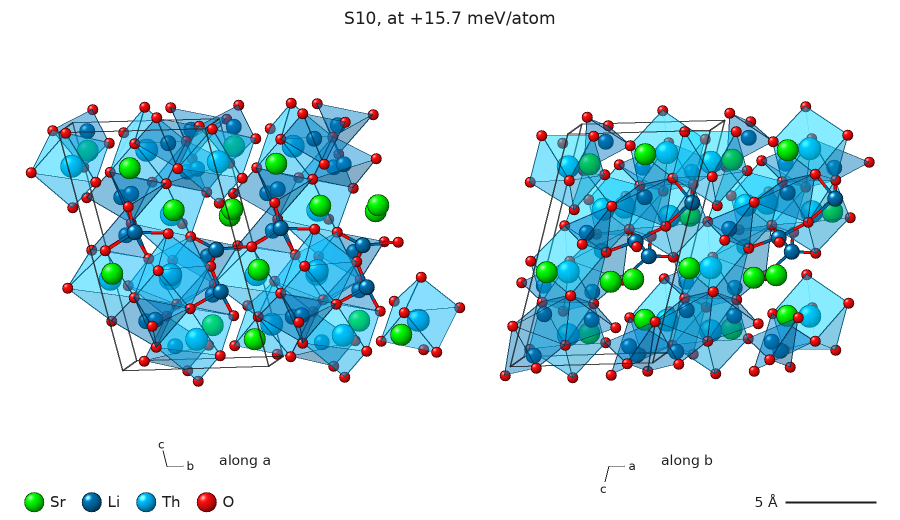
S10, at +15.7 meV/atom, seen along a (left) and along b (right), with its conventional cell outlined. Polyhedra are drawn round Li and Th where four to nine neighbours enclose it, and the bonds of Sr are left out.

S11, with 64 atoms in the cell that was calculated:
P1; a 8.300, b 8.527, c 13.817, α 99.7, β 99.1, γ 114.1
Sr 0.317 0.406 0.346
Sr 0.418 0.098 0.903
Sr 0.548 0.980 0.634
Sr 0.067 0.897 0.592
Sr 0.176 0.604 0.154
Sr 0.920 0.103 0.401
Sr 0.565 0.901 0.095
Sr 0.666 0.604 0.643
Li 0.858 0.199 0.032
Li 0.875 0.302 0.210
Li 0.460 0.806 0.804
Li 0.268 0.698 0.433
Li 0.618 0.702 0.288
Li 0.620 0.807 0.462
Li 0.215 0.308 0.058
Li 0.019 0.191 0.685
Li 0.337 0.190 0.519
Li 0.376 0.307 0.707
Li 0.976 0.811 0.315
Li 0.775 0.701 0.941
Li 0.115 0.702 0.785
Li 0.127 0.800 0.965
Li 0.713 0.302 0.561
Li 0.520 0.195 0.186
Th 0.187 0.525 0.605
Th 0.307 0.485 0.885
Th 0.935 0.017 0.858
Th 0.809 0.396 0.836
Th 0.053 0.986 0.138
Th 0.691 0.521 0.112
Th 0.800 0.481 0.387
Th 0.439 0.020 0.360
O 0.679 0.093 0.828
O 0.205 0.188 0.800
O 0.661 0.230 0.079
O 0.554 0.438 0.244
O 0.177 0.064 0.997
O 0.072 0.273 0.161
O 0.535 0.322 0.451
O 0.069 0.441 0.425
O 0.413 0.552 0.062
O 0.951 0.681 0.048
O 0.412 0.729 0.326
O 0.284 0.933 0.482
O 0.933 0.566 0.249
O 0.820 0.769 0.415
O 0.273 0.812 0.703
O 0.841 0.937 0.686
O 0.160 0.066 0.315
O 0.699 0.181 0.292
O 0.165 0.233 0.582
O 0.039 0.431 0.751
O 0.683 0.068 0.491
O 0.606 0.307 0.684
O 0.032 0.333 0.944
O 0.595 0.441 0.921
O 0.909 0.556 0.566
O 0.435 0.658 0.537
O 0.909 0.710 0.834
O 0.801 0.935 0.993
O 0.429 0.567 0.750
O 0.324 0.771 0.917
O 0.787 0.821 0.199
O 0.323 0.944 0.174
Sr has 6 or 7 O at 2.43–3.02 Å (uncounted ones from 2.97); Li has 3 or 4 O at 1.91–2.30 Å; Th has 6 or 7 O at 2.27–2.59 Å.
Volume 13.30 Å³/atom. Energy +15.8 meV/atom.
By those neighbours, the Sr polyhedra share corners and edges with one another and form a three-dimensional network; the Li polyhedra share corners and edges with one another and form chains; the Th polyhedra share corners and edges with one another and form a three-dimensional network. All the bonds between cations and anions together form a three-dimensional network.

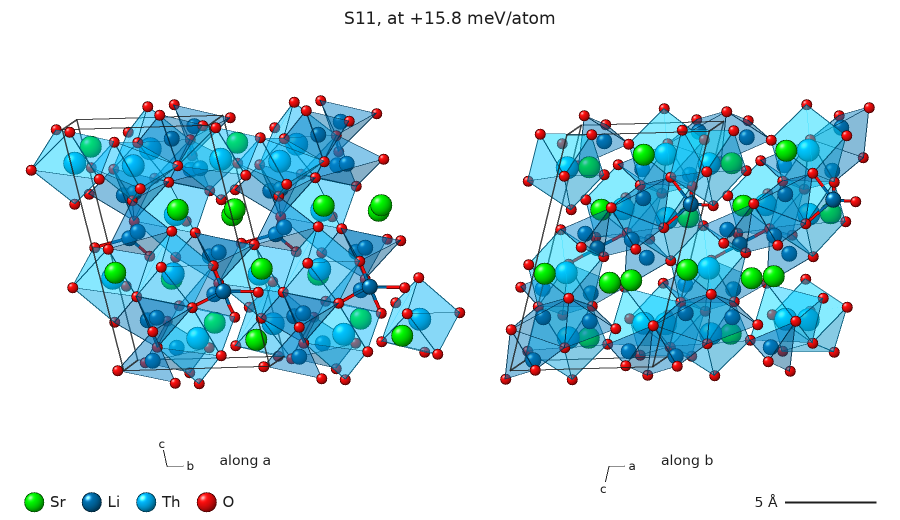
S11, at +15.8 meV/atom, seen along a (left) and along b (right), with its conventional cell outlined. Polyhedra are drawn round Li and Th where four to nine neighbours enclose it, and the bonds of Sr are left out.

S12, with 48 atoms in the cell that was calculated:
P1; a 5.869, b 8.311, c 13.785, α 75.5, β 80.3, γ 81.5
Sr 0.793 0.377 0.965
Sr 0.204 0.941 0.363
Sr 0.791 0.729 0.301
Sr 0.204 0.270 0.699
Sr 0.798 0.973 0.911
Sr 0.784 0.059 0.644
Li 0.385 0.268 0.904
Li 0.626 0.724 0.089
Li 0.309 0.328 0.194
Li 0.680 0.662 0.813
Li 0.365 0.612 0.244
Li 0.617 0.060 0.427
Li 0.316 0.670 0.522
Li 0.680 0.996 0.143
Li 0.363 0.947 0.579
Li 0.638 0.381 0.744
Li 0.318 0.000 0.856
Li 0.675 0.331 0.478
Th 0.203 0.605 0.030
Th 0.783 0.311 0.248
Th 0.204 0.692 0.752
Th 0.793 0.647 0.579
Th 0.206 0.023 0.084
Th 0.195 0.358 0.421
O 0.410 0.832 0.982
O 0.426 0.521 0.883
O 0.533 0.494 0.127
O 0.545 0.145 0.032
O 0.936 0.812 0.090
O 0.072 0.336 0.097
O 0.100 0.155 0.928
O 0.947 0.664 0.911
O 0.435 0.188 0.311
O 0.433 0.843 0.202
O 0.562 0.825 0.464
O 0.554 0.480 0.354
O 0.910 0.183 0.405
O 0.080 0.644 0.432
O 0.075 0.484 0.260
O 0.916 0.033 0.228
O 0.436 0.523 0.643
O 0.428 0.178 0.535
O 0.552 0.166 0.791
O 0.562 0.808 0.691
O 0.910 0.513 0.743
O 0.098 0.968 0.759
O 0.079 0.818 0.590
O 0.908 0.358 0.566
Sr has 6 or 7 O at 2.46–2.83 Å; Li has 3 or 4 O at 1.86–2.24 Å; Th has 6 or 7 O at 2.29–2.64 Å.
Volume 13.29 Å³/atom. Energy +16.2 meV/atom.
By those neighbours, the Sr polyhedra share corners and edges with one another and form sheets; the Li polyhedra share corners and edges with one another and form chains; the Th polyhedra share corners and edges with one another and form a three-dimensional network. All the bonds between cations and anions together form a three-dimensional network.

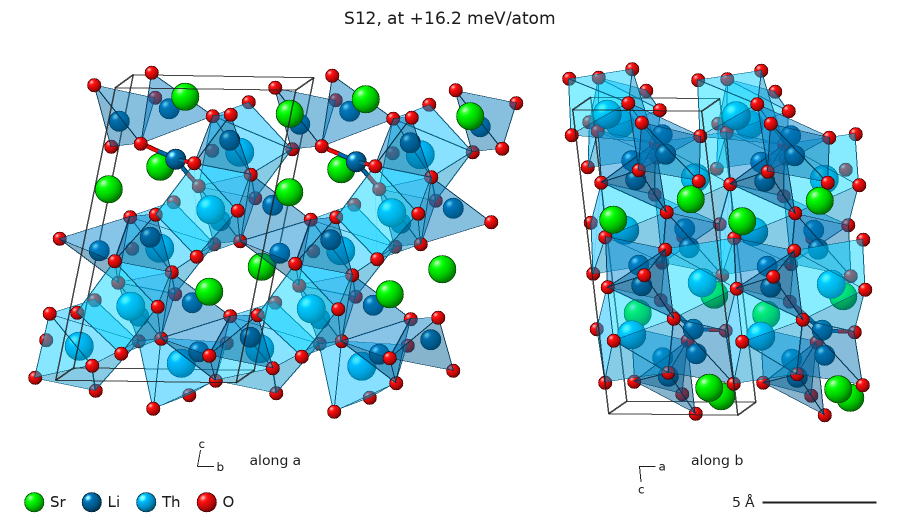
S12, at +16.2 meV/atom, seen along a (left) and along b (right), with its conventional cell outlined. Polyhedra are drawn round Li and Th where four to nine neighbours enclose it, and the bonds of Sr are left out.

S13, with 48 atoms in the cell that was calculated:
P1; a 5.920, b 8.555, c 13.300, α 74.3, β 79.5, γ 80.8
Sr 0.289 0.482 0.902
Sr 0.304 0.154 0.575
Sr 0.637 0.186 0.755
Sr 0.293 0.823 0.243
Sr 0.672 0.863 0.426
Sr 0.791 0.050 0.126
Li 0.193 0.702 0.066
Li 0.774 0.288 0.936
Li 0.576 0.884 0.004
Li 0.265 0.163 0.003
Li 0.051 0.384 0.753
Li 0.895 0.958 0.579
Li 0.687 0.515 0.654
Li 0.264 0.826 0.679
Li 0.170 0.044 0.398
Li 0.781 0.639 0.270
Li 0.700 0.182 0.320
Li 0.290 0.494 0.340
Th 0.687 0.530 0.086
Th 0.769 0.727 0.786
Th 0.195 0.278 0.210
Th 0.796 0.391 0.454
Th 0.135 0.955 0.881
Th 0.185 0.614 0.545
O 0.479 0.699 0.950
O 0.006 0.324 0.058
O 0.304 0.544 0.184
O 0.159 0.610 0.725
O 0.800 0.407 0.261
O 0.713 0.454 0.808
O 0.968 0.695 0.938
O 0.508 0.312 0.060
O 0.488 0.398 0.595
O 0.968 0.962 0.725
O 0.227 0.217 0.851
O 0.176 0.282 0.394
O 0.764 0.063 0.931
O 0.713 0.129 0.482
O 0.978 0.380 0.604
O 0.453 0.937 0.743
O 0.470 0.060 0.277
O 0.499 0.620 0.393
O 0.243 0.887 0.524
O 0.214 0.939 0.051
O 0.791 0.733 0.605
O 0.695 0.763 0.141
O 0.989 0.049 0.280
O 0.997 0.633 0.392
Sr has 7 O at 2.49–2.94 Å; Li has 3 or 4 O at 1.86–2.23 Å; Th has 6 or 7 O at 2.29–2.58 Å.
Volume 13.19 Å³/atom. Energy +16.3 meV/atom.
By those neighbours, the Sr polyhedra share corners and edges with one another and form sheets; the Li polyhedra share corners and edges with one another and form sheets; the Th polyhedra share corners and edges with one another and form sheets. All the bonds between cations and anions together form a three-dimensional network.

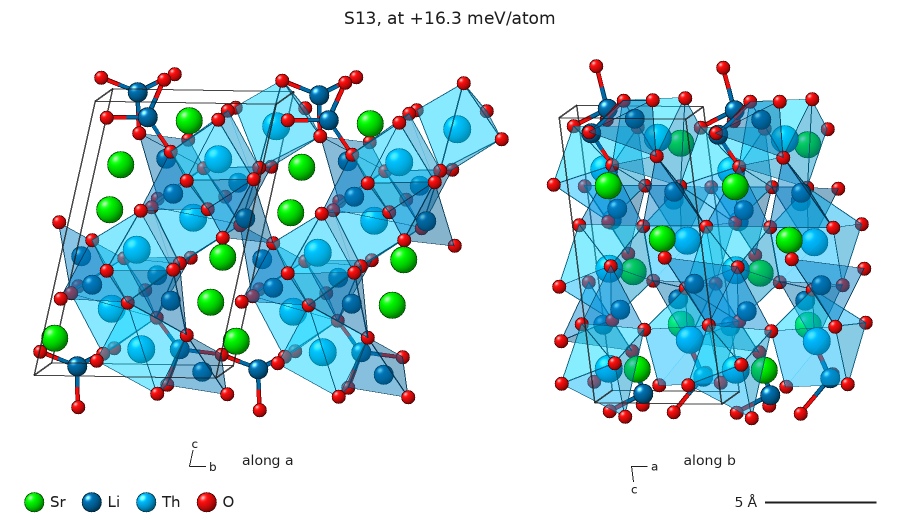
S13, at +16.3 meV/atom, seen along a (left) and along b (right), with its conventional cell outlined. Polyhedra are drawn round Li and Th where four to nine neighbours enclose it, and the bonds of Sr are left out.

S14, with 48 atoms in the cell that was calculated:
P1; a 5.914, b 8.557, c 13.314, α 74.5, β 80.2, γ 79.9
Sr 0.294 0.476 0.905
Sr 0.308 0.149 0.572
Sr 0.635 0.181 0.758
Sr 0.319 0.820 0.244
Sr 0.657 0.855 0.427
Sr 0.808 0.045 0.125
Li 0.192 0.700 0.066
Li 0.789 0.284 0.936
Li 0.591 0.878 0.004
Li 0.271 0.157 0.003
Li 0.052 0.378 0.754
Li 0.887 0.949 0.586
Li 0.685 0.509 0.655
Li 0.260 0.822 0.680
Li 0.087 0.050 0.414
Li 0.896 0.624 0.251
Li 0.715 0.174 0.317
Li 0.282 0.492 0.344
Th 0.690 0.524 0.090
Th 0.771 0.720 0.789
Th 0.209 0.269 0.214
Th 0.787 0.392 0.452
Th 0.141 0.949 0.881
Th 0.177 0.609 0.549
O 0.482 0.694 0.950
O 0.013 0.320 0.060
O 0.718 0.754 0.143
O 0.159 0.604 0.728
O 0.806 0.402 0.262
O 0.716 0.448 0.809
O 0.971 0.692 0.939
O 0.517 0.312 0.062
O 0.487 0.389 0.597
O 0.964 0.955 0.728
O 0.226 0.212 0.853
O 0.175 0.278 0.395
O 0.770 0.059 0.933
O 0.732 0.120 0.478
O 0.977 0.376 0.603
O 0.453 0.933 0.744
O 0.495 0.057 0.271
O 0.987 0.628 0.392
O 0.230 0.884 0.526
O 0.226 0.935 0.051
O 0.784 0.727 0.607
O 0.289 0.547 0.189
O 0.006 0.046 0.278
O 0.478 0.613 0.403
Sr has 6 or 7 O at 2.45–3.02 Å (uncounted ones from 3.00); Li has 3 or 4 O at 1.89–2.17 Å; Th has 6 or 7 O at 2.30–2.64 Å.
Volume 13.20 Å³/atom. Energy +16.4 meV/atom.
By those neighbours, the Sr polyhedra share corners and edges with one another and form sheets; the Li polyhedra share corners and edges with one another and form sheets; the Th polyhedra share corners and edges with one another and form sheets. All the bonds between cations and anions together form a three-dimensional network.

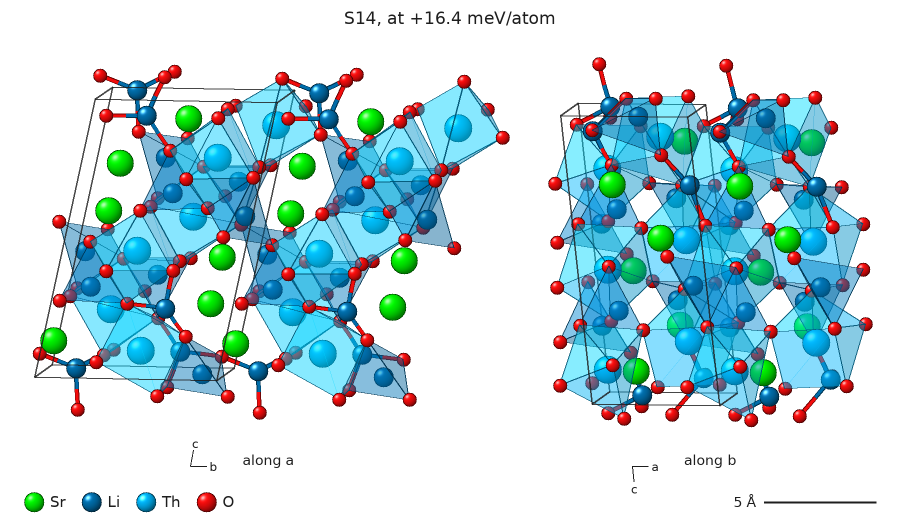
S14, at +16.4 meV/atom, seen along a (left) and along b (right), with its conventional cell outlined. Polyhedra are drawn round Li and Th where four to nine neighbours enclose it, and the bonds of Sr are left out.

S15, with 32 atoms in the cell that was calculated:
P-1; a 5.816, b 5.846, c 12.841, α 81.0, β 88.2, γ 78.3
Sr 2i 0.163 0.295 0.226
Sr 2i 0.203 0.126 0.710
Li 2i 0.572 0.459 0.314
Li 2i 0.710 0.218 0.843
Li 2i 0.196 0.351 0.429
Li 2i 0.695 0.290 0.092
Th 2i 0.298 0.806 0.470
Th 2i 0.202 0.218 0.969
O 2i 0.309 0.416 0.559
O 2i 0.486 0.046 0.110
O 2i 0.801 0.442 0.949
O 2i 0.995 0.121 0.398
O 2i 0.230 0.640 0.319
O 2i 0.263 0.466 0.816
O 2i 0.992 0.029 0.116
O 2i 0.483 0.129 0.386
Sr has 7 O at 2.52–2.90 Å; Li has 4 O at 1.93–2.17 Å; Th has 7 O at 2.31–2.46 Å.
Volume 13.20 Å³/atom. Energy +16.8 meV/atom.
By those neighbours, the Sr polyhedra share edges with one another and form sheets; the Li polyhedra share corners and edges with one another and form a three-dimensional network; the Th polyhedra share edges with one another and form sheets. All the bonds between cations and anions together form a three-dimensional network.

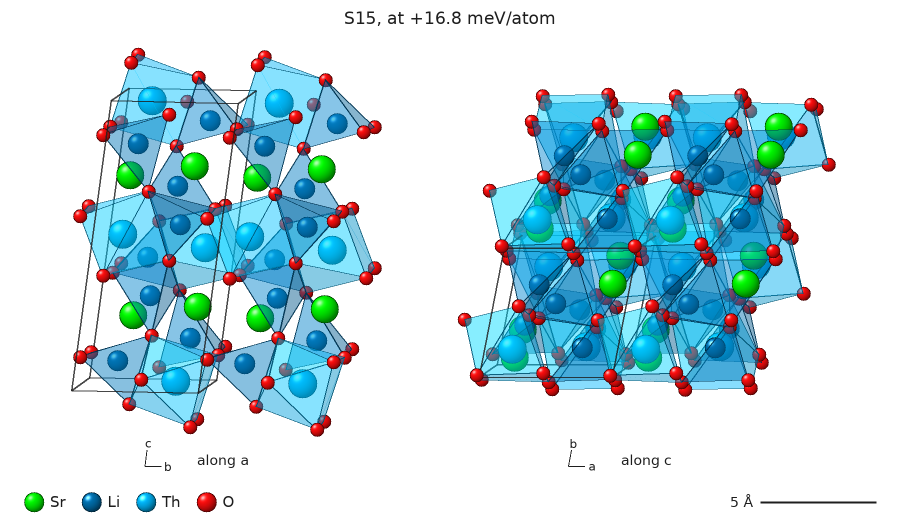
S15, at +16.8 meV/atom, seen along a (left) and along c (right), with its conventional cell outlined. Polyhedra are drawn round Li and Th, and the bonds of Sr are left out.

S16, with 48 atoms in the cell that was calculated:
P1; a 5.863, b 8.294, c 13.854, α 75.4, β 80.3, γ 81.5
Sr 0.190 0.615 0.035
Sr 0.210 0.939 0.363
Sr 0.796 0.729 0.299
Sr 0.208 0.268 0.696
Sr 0.792 0.971 0.913
Sr 0.786 0.057 0.646
Li 0.372 0.273 0.903
Li 0.618 0.735 0.089
Li 0.322 0.330 0.186
Li 0.692 0.664 0.805
Li 0.367 0.613 0.245
Li 0.626 0.056 0.427
Li 0.321 0.668 0.523
Li 0.673 0.001 0.145
Li 0.373 0.942 0.577
Li 0.629 0.386 0.753
Li 0.316 0.000 0.857
Li 0.683 0.329 0.478
Th 0.792 0.308 0.250
Th 0.778 0.388 0.973
Th 0.210 0.688 0.752
Th 0.799 0.642 0.578
Th 0.193 0.020 0.086
Th 0.204 0.356 0.419
O 0.409 0.859 0.984
O 0.463 0.505 0.873
O 0.568 0.485 0.120
O 0.546 0.172 0.035
O 0.913 0.841 0.089
O 0.042 0.322 0.094
O 0.066 0.181 0.927
O 0.919 0.646 0.906
O 0.440 0.188 0.309
O 0.427 0.844 0.203
O 0.567 0.822 0.464
O 0.560 0.480 0.353
O 0.919 0.181 0.407
O 0.086 0.643 0.432
O 0.087 0.483 0.256
O 0.921 0.028 0.235
O 0.441 0.521 0.643
O 0.436 0.176 0.534
O 0.545 0.165 0.793
O 0.565 0.808 0.689
O 0.921 0.511 0.737
O 0.099 0.962 0.765
O 0.085 0.816 0.593
O 0.916 0.355 0.563
Sr has 6 or 7 O at 2.45–2.82 Å; Li has 3 or 4 O at 1.89–2.26 Å (uncounted ones from 2.32); Th has 6 or 7 O at 2.29–2.55 Å.
Volume 13.31 Å³/atom. Energy +17.4 meV/atom.
By those neighbours, the Sr polyhedra share corners and edges with one another and form chains; the Li polyhedra share corners and edges with one another and form chains; the Th polyhedra share corners and edges with one another and form sheets. All the bonds between cations and anions together form a three-dimensional network.

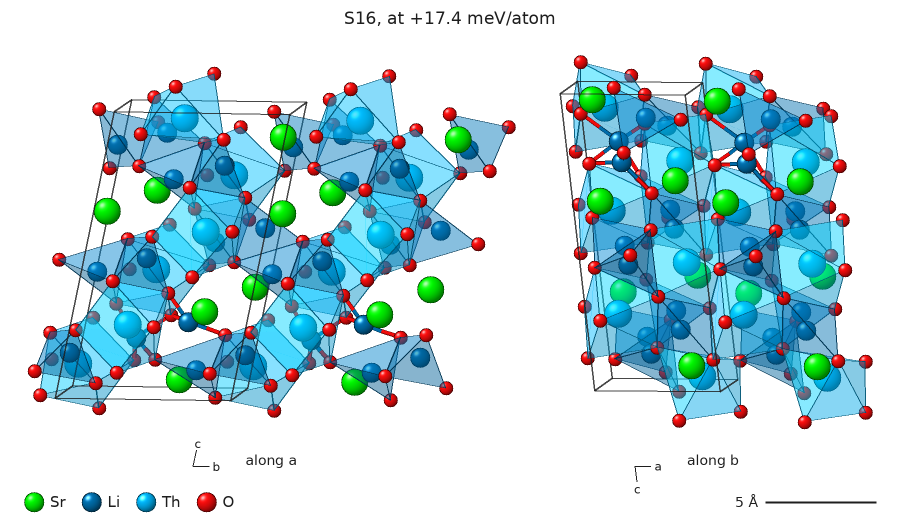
S16, at +17.4 meV/atom, seen along a (left) and along b (right), with its conventional cell outlined. Polyhedra are drawn round Li and Th where four to nine neighbours enclose it, and the bonds of Sr are left out.

S17, with 16 atoms in the cell that was calculated:
P-1; a 6.222, b 6.662, c 6.723, α 117.0, β 90.2, γ 90.3
Sr 2i 0.860 0.739 0.960
Li 2i 0.170 0.286 0.607
Li 2i 0.677 0.207 0.892
Th 2i 0.642 0.237 0.457
O 2i 0.892 0.298 0.735
O 2i 0.686 0.634 0.594
O 2i 0.413 0.167 0.715
O 2i 0.213 0.841 0.874
Sr has 6 O at 2.44–2.66 Å; Li has 3 O at 1.87–1.99 Å; Th has 6 O at 2.24–2.45 Å.
Volume 15.52 Å³/atom. Energy +18.3 meV/atom.
By those neighbours, the Sr polyhedra share edges with one another and form chains; the Li polyhedra share corners with one another and form chains; the Th polyhedra share edges with one another and form chains. All the bonds between cations and anions together form a three-dimensional network.

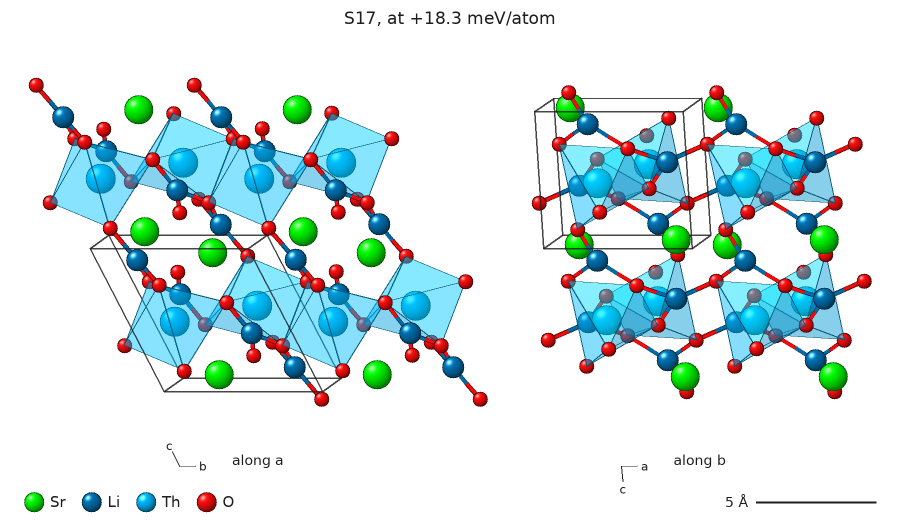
S17, at +18.3 meV/atom, seen along a (left) and along b (right), with its conventional cell outlined. Polyhedra are drawn round Th, and the bonds of Sr are left out.

S18, with 64 atoms in the cell that was calculated:
P1; a 8.316, b 8.533, c 13.781, α 99.9, β 99.2, γ 114.3
Sr 0.815 0.398 0.835
Sr 0.555 0.985 0.638
Sr 0.078 0.901 0.595
Sr 0.679 0.606 0.650
Sr 0.329 0.406 0.352
Sr 0.931 0.102 0.406
Sr 0.579 0.905 0.104
Sr 0.183 0.603 0.155
Li 0.864 0.199 0.036
Li 0.387 0.311 0.711
Li 0.472 0.805 0.807
Li 0.781 0.696 0.939
Li 0.110 0.697 0.783
Li 0.629 0.808 0.467
Li 0.721 0.302 0.563
Li 0.023 0.194 0.685
Li 0.376 0.203 0.540
Li 0.916 0.314 0.233
Li 0.986 0.810 0.319
Li 0.275 0.695 0.436
Li 0.625 0.702 0.292
Li 0.125 0.798 0.964
Li 0.226 0.310 0.061
Li 0.525 0.193 0.186
Th 0.427 0.097 0.903
Th 0.696 0.522 0.115
Th 0.806 0.480 0.390
Th 0.936 0.018 0.860
Th 0.062 0.985 0.142
Th 0.197 0.526 0.610
Th 0.307 0.486 0.887
Th 0.445 0.018 0.363
O 0.656 0.067 0.840
O 0.220 0.178 0.804
O 0.638 0.212 0.065
O 0.067 0.439 0.751
O 0.205 0.070 0.996
O 0.583 0.292 0.668
O 0.048 0.323 0.949
O 0.571 0.414 0.929
O 0.921 0.558 0.570
O 0.444 0.658 0.541
O 0.921 0.732 0.836
O 0.289 0.927 0.483
O 0.446 0.572 0.758
O 0.826 0.767 0.419
O 0.283 0.822 0.712
O 0.848 0.950 0.689
O 0.167 0.065 0.317
O 0.708 0.178 0.291
O 0.173 0.236 0.585
O 0.560 0.435 0.244
O 0.690 0.067 0.492
O 0.082 0.273 0.165
O 0.547 0.322 0.450
O 0.075 0.437 0.424
O 0.424 0.565 0.066
O 0.952 0.678 0.049
O 0.419 0.727 0.328
O 0.817 0.938 0.000
O 0.938 0.560 0.249
O 0.337 0.791 0.921
O 0.799 0.821 0.204
O 0.328 0.942 0.177
Sr has 6 or 7 O at 2.43–2.86 Å; Li has 3 or 4 O at 1.88–2.28 Å; Th has 6 or 7 O at 2.26–2.56 Å.
Volume 13.26 Å³/atom. Energy +18.6 meV/atom.
By those neighbours, the Sr polyhedra share corners and edges with one another and form sheets; the Li polyhedra share corners and edges with one another and form chains; the Th polyhedra share corners and edges with one another and form a three-dimensional network. All the bonds between cations and anions together form a three-dimensional network.

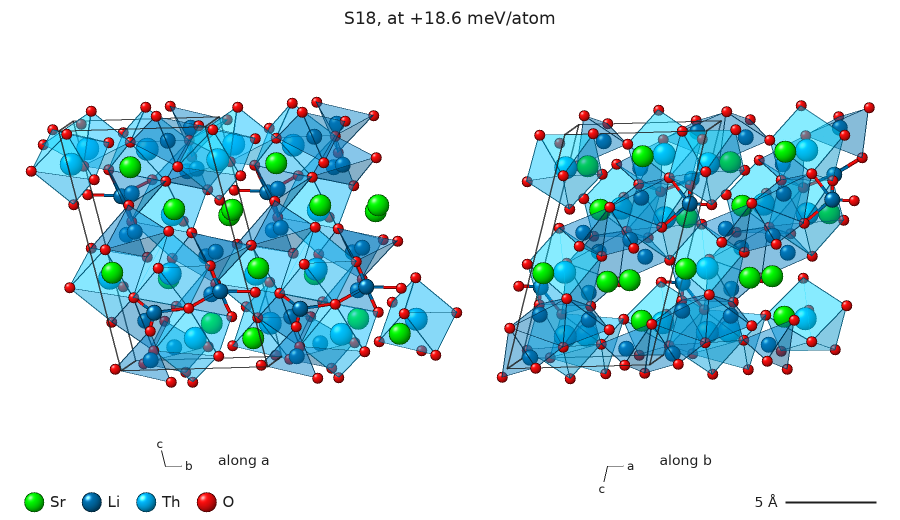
S18, at +18.6 meV/atom, seen along a (left) and along b (right), with its conventional cell outlined. Polyhedra are drawn round Li and Th where four to nine neighbours enclose it, and the bonds of Sr are left out.

S19, with 48 atoms in the cell that was calculated:
P1; a 5.875, b 8.353, c 13.683, α 75.1, β 79.9, γ 81.6
Sr 0.785 0.389 0.971
Sr 0.187 0.612 0.033
Sr 0.795 0.724 0.293
Sr 0.205 0.937 0.363
Sr 0.788 0.980 0.913
Sr 0.795 0.054 0.632
Li 0.382 0.945 0.572
Li 0.614 0.733 0.086
Li 0.317 0.998 0.863
Li 0.685 0.665 0.812
Li 0.364 0.285 0.918
Li 0.669 0.028 0.392
Li 0.321 0.326 0.184
Li 0.663 0.001 0.145
Li 0.370 0.608 0.240
Li 0.622 0.391 0.758
Li 0.321 0.662 0.520
Li 0.671 0.327 0.480
Th 0.209 0.267 0.705
Th 0.790 0.314 0.247
Th 0.202 0.354 0.419
Th 0.798 0.640 0.578
Th 0.206 0.695 0.754
Th 0.191 0.021 0.085
O 0.409 0.853 0.981
O 0.439 0.512 0.864
O 0.560 0.492 0.133
O 0.531 0.157 0.034
O 0.931 0.501 0.739
O 0.108 0.996 0.751
O 0.084 0.814 0.589
O 0.937 0.348 0.578
O 0.433 0.186 0.314
O 0.415 0.844 0.206
O 0.567 0.818 0.463
O 0.554 0.476 0.361
O 0.908 0.840 0.091
O 0.063 0.310 0.102
O 0.096 0.173 0.914
O 0.928 0.682 0.893
O 0.430 0.508 0.643
O 0.415 0.190 0.554
O 0.536 0.170 0.781
O 0.569 0.804 0.686
O 0.911 0.178 0.416
O 0.075 0.638 0.433
O 0.081 0.481 0.259
O 0.894 0.024 0.248
Sr has 6 or 7 O at 2.44–2.99 Å (uncounted ones from 3.00); Li has 3 or 4 O at 1.87–2.29 Å (uncounted ones from 2.33); Th has 6 or 7 O at 2.27–2.59 Å.
Volume 13.24 Å³/atom. Energy +19.6 meV/atom.

S20, with 48 atoms in the cell that was calculated:
P1; a 7.448, b 8.320, c 11.290, α 87.9, β 87.9, γ 65.7
Sr 0.565 0.831 0.263
Sr 0.783 0.485 0.071
Sr 0.043 0.410 0.341
Sr 0.100 0.804 0.390
Sr 0.218 0.507 0.930
Sr 0.418 0.160 0.728
Li 0.009 0.761 0.124
Li 0.324 0.560 0.194
Li 0.684 0.722 0.868
Li 0.636 0.596 0.454
Li 0.267 0.084 0.437
Li 0.634 0.907 0.529
Li 0.024 0.053 0.200
Li 0.974 0.935 0.798
Li 0.670 0.435 0.800
Li 0.990 0.234 0.866
Li 0.349 0.386 0.535
Li 0.301 0.274 0.131
Th 0.281 0.922 0.985
Th 0.885 0.173 0.599
Th 0.606 0.256 0.319
Th 0.374 0.740 0.674
Th 0.938 0.595 0.648
Th 0.711 0.072 0.011
O 0.377 0.167 0.952
O 0.537 0.336 0.114
O 0.090 0.514 0.138
O 0.364 0.149 0.288
O 0.803 0.980 0.208
O 0.246 0.818 0.175
O 0.618 0.826 0.034
O 0.696 0.493 0.289
O 0.958 0.137 0.398
O 0.846 0.694 0.458
O 0.405 0.839 0.483
O 0.686 0.482 0.619
O 0.327 0.490 0.382
O 0.599 0.164 0.528
O 0.116 0.298 0.569
O 0.026 0.859 0.626
O 0.274 0.504 0.696
O 0.192 0.012 0.781
O 0.981 0.162 0.038
O 0.010 0.835 0.952
O 0.636 0.829 0.705
O 0.906 0.488 0.841
O 0.456 0.651 0.874
O 0.756 0.177 0.805
Sr has 6 or 7 O at 2.46–2.95 Å; Li has 4 O at 1.88–2.34 Å; Th has 6 or 7 O at 2.29–2.57 Å.
Volume 13.27 Å³/atom. Energy +20.2 meV/atom.

S21, with 32 atoms in the cell that was calculated:
P1; a 7.433, b 8.403, c 8.570, α 65.4, β 65.7, γ 64.8
Sr 0.206 0.975 0.099
Sr 0.297 0.524 0.404
Sr 0.712 0.591 0.988
Sr 0.797 0.013 0.905
Li 0.875 0.343 0.290
Li 0.635 0.162 0.193
Li 0.997 0.692 0.170
Li 0.591 0.831 0.300
Li 0.361 0.831 0.815
Li 0.128 0.659 0.692
Li 0.404 0.178 0.701
Li 0.987 0.312 0.840
Th 0.276 0.418 0.014
Th 0.221 0.083 0.481
Th 0.773 0.922 0.525
Th 0.701 0.479 0.588
O 0.500 0.185 0.437
O 0.149 0.090 0.770
O 0.845 0.171 0.561
O 0.086 0.402 0.329
O 0.420 0.090 0.177
O 0.660 0.349 0.903
O 0.014 0.303 0.061
O 0.372 0.430 0.708
O 0.023 0.690 0.924
O 0.650 0.578 0.312
O 0.324 0.650 0.074
O 0.574 0.927 0.816
O 0.912 0.590 0.644
O 0.137 0.858 0.447
O 0.506 0.798 0.569
O 0.843 0.915 0.231
Sr has 7 O at 2.46–2.84 Å; Li has 4 O at 1.90–2.30 Å; Th has 6 or 7 O at 2.30–2.53 Å.
Volume 13.20 Å³/atom. Energy +20.6 meV/atom.

S22, with 64 atoms in the cell that was calculated:
P1; a 5.962, b 8.553, c 17.118, α 93.5, β 100.0, γ 95.6
Sr 0.825 0.883 0.900
Sr 0.171 0.099 0.585
Sr 0.194 0.615 0.351
Sr 0.824 0.377 0.648
Sr 0.825 0.887 0.406
Sr 0.157 0.094 0.083
Sr 0.765 0.350 0.142
Sr 0.152 0.596 0.833
Li 0.782 0.225 0.787
Li 0.216 0.759 0.700
Li 0.396 0.361 0.744
Li 0.440 0.888 0.501
Li 0.587 0.619 0.741
Li 0.795 0.716 0.540
Li 0.226 0.258 0.452
Li 0.906 0.625 0.222
Li 0.790 0.238 0.284
Li 0.227 0.771 0.201
Li 0.238 0.343 0.238
Li 0.539 0.600 0.242
Li 0.755 0.718 0.037
Li 0.188 0.254 0.946
Li 0.393 0.858 0.996
Li 0.572 0.113 0.987
Th 0.299 0.060 0.808
Th 0.702 0.920 0.677
Th 0.309 0.566 0.561
Th 0.705 0.410 0.429
Th 0.311 0.064 0.313
Th 0.689 0.921 0.178
Th 0.266 0.559 0.059
Th 0.673 0.419 0.925
O 0.322 0.838 0.604
O 0.778 0.942 0.552
O 0.992 0.140 0.713
O 0.498 0.150 0.708
O 0.501 0.835 0.781
O 0.011 0.843 0.776
O 0.682 0.150 0.884
O 0.240 0.023 0.940
O 0.310 0.334 0.353
O 0.778 0.473 0.294
O 0.993 0.634 0.464
O 0.512 0.652 0.460
O 0.502 0.351 0.530
O 0.014 0.342 0.524
O 0.691 0.647 0.638
O 0.246 0.529 0.692
O 0.303 0.830 0.103
O 0.735 0.953 0.047
O 0.998 0.151 0.212
O 0.494 0.143 0.200
O 0.499 0.831 0.280
O 0.007 0.836 0.266
O 0.693 0.151 0.371
O 0.230 0.019 0.434
O 0.297 0.331 0.853
O 0.740 0.455 0.798
O 0.965 0.638 0.964
O 0.471 0.644 0.959
O 0.464 0.329 0.026
O 0.981 0.341 0.025
O 0.667 0.639 0.137
O 0.194 0.537 0.192
Sr has 6 or 7 O at 2.40–2.97 Å (uncounted ones from 2.93); Li has 3 or 4 O at 1.86–2.20 Å; Th has 7 O at 2.26–2.54 Å.
Volume 13.33 Å³/atom. Energy +21.1 meV/atom.
By those neighbours, the Sr polyhedra share corners and edges with one another and form sheets; the Li polyhedra share corners and edges with one another and form sheets; the Th polyhedra share edges with one another and form sheets. All the bonds between cations and anions together form a three-dimensional network.

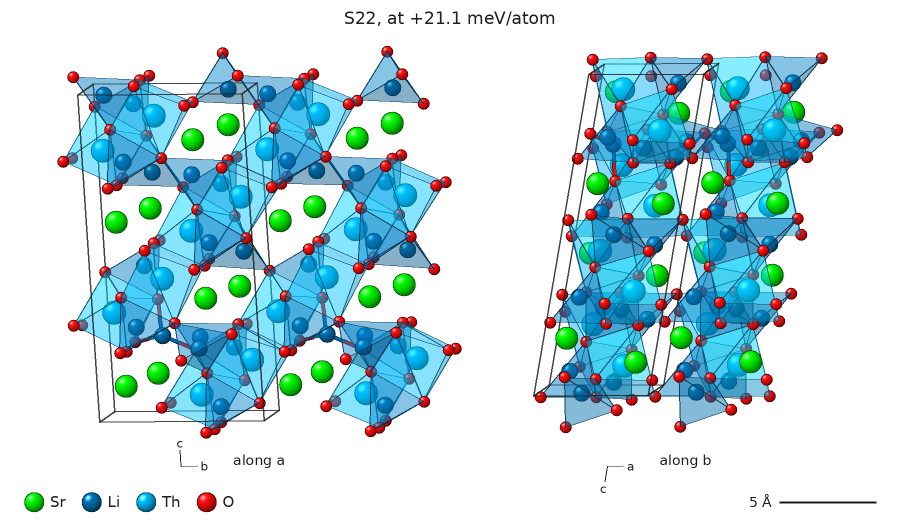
S22, at +21.1 meV/atom, seen along a (left) and along b (right), with its conventional cell outlined. Polyhedra are drawn round Li and Th where four to nine neighbours enclose it, and the bonds of Sr are left out.

S23, with 64 atoms in the cell that was calculated:
P1; a 5.966, b 8.558, c 17.067, α 84.5, β 80.0, γ 84.8
Sr 0.082 0.876 0.099
Sr 0.426 0.097 0.411
Sr 0.150 0.612 0.650
Sr 0.818 0.384 0.347
Sr 0.568 0.883 0.598
Sr 0.914 0.107 0.930
Sr 0.387 0.351 0.853
Sr 0.685 0.594 0.162
Li 0.015 0.223 0.211
Li 0.492 0.760 0.297
Li 0.336 0.361 0.254
Li 0.083 0.866 0.499
Li 0.154 0.620 0.256
Li 0.746 0.726 0.459
Li 0.228 0.260 0.548
Li 0.310 0.628 0.777
Li 0.499 0.230 0.711
Li 0.971 0.772 0.799
Li 0.994 0.341 0.763
Li 0.701 0.606 0.759
Li 0.279 0.711 0.962
Li 0.892 0.124 0.507
Li 0.602 0.847 0.002
Li 0.428 0.107 0.013
Th 0.527 0.065 0.186
Th 0.990 0.922 0.320
Th 0.253 0.562 0.436
Th 0.718 0.424 0.572
Th 0.001 0.064 0.689
Th 0.487 0.921 0.825
Th 0.798 0.550 0.941
Th 0.260 0.412 0.071
O 0.296 0.832 0.396
O 0.798 0.956 0.454
O 0.737 0.138 0.287
O 0.222 0.145 0.292
O 0.286 0.834 0.219
O 0.775 0.843 0.225
O 0.213 0.145 0.113
O 0.694 0.998 0.061
O 0.042 0.336 0.646
O 0.518 0.477 0.702
O 0.467 0.641 0.534
O 0.947 0.650 0.539
O 0.015 0.337 0.471
O 0.506 0.344 0.476
O 0.948 0.649 0.364
O 0.444 0.528 0.308
O 0.797 0.831 0.896
O 0.309 0.950 0.954
O 0.218 0.149 0.785
O 0.710 0.145 0.794
O 0.778 0.836 0.718
O 0.259 0.838 0.729
O 0.690 0.152 0.617
O 0.185 0.025 0.560
O 0.534 0.336 0.153
O 0.052 0.452 0.203
O 0.999 0.631 0.036
O 0.489 0.636 0.038
O 0.573 0.327 0.967
O 0.075 0.350 0.963
O 0.468 0.642 0.859
O 0.995 0.541 0.803
Sr has 6 or 7 O at 2.39–2.98 Å (uncounted ones from 2.93); Li has 3 or 4 O at 1.84–2.17 Å; Th has 7 O at 2.30–2.63 Å.
Volume 13.31 Å³/atom. Energy +21.3 meV/atom.
By those neighbours, the Sr polyhedra share corners and edges with one another and form sheets; the Li polyhedra share corners and edges with one another and form sheets; the Th polyhedra share edges with one another and form sheets. All the bonds between cations and anions together form a three-dimensional network.

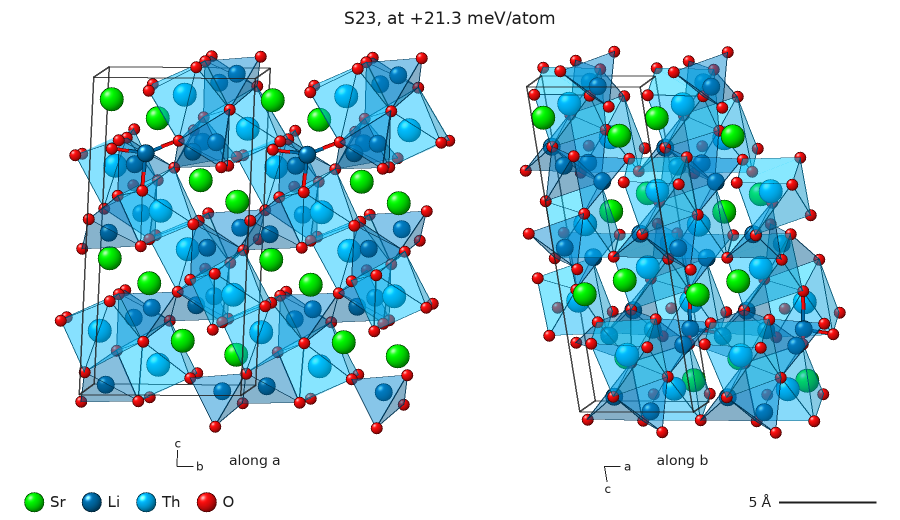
S23, at +21.3 meV/atom, seen along a (left) and along b (right), with its conventional cell outlined. Polyhedra are drawn round Li and Th where four to nine neighbours enclose it, and the bonds of Sr are left out.

S24, with 48 atoms in the cell that was calculated:
P-1; a 9.102, b 9.155, c 9.357, α 80.7, β 80.2, γ 77.7
Sr 2i 0.205 0.991 0.452
Sr 2i 0.443 0.222 0.179
Sr 2i 0.123 0.347 0.887
Li 2i 0.070 0.755 0.350
Li 2i 0.382 0.701 0.599
Li 2i 0.402 0.077 0.690
Li 2i 0.738 0.038 0.899
Li 2i 0.271 0.579 0.972
Li 2i 0.964 0.636 0.734
Th 2i 0.117 0.890 0.855
Th 2i 0.542 0.317 0.778
Th 2i 0.219 0.438 0.477
O 2i 0.334 0.893 0.680
O 2i 0.000 0.037 0.675
O 2i 0.261 0.689 0.441
O 2i 0.800 0.744 0.642
O 2i 0.698 0.237 0.970
O 2i 0.356 0.376 0.962
O 2i 0.588 0.056 0.773
O 2i 0.993 0.437 0.655
O 2i 0.339 0.293 0.665
O 2i 0.120 0.082 0.986
O 2i 0.549 0.567 0.681
O 2i 0.083 0.642 0.879
Sr has 6 O at 2.42–2.78 Å; Li has 3 O at 1.86–2.02 Å; Th has 6 O at 2.20–2.52 Å.
Volume 15.51 Å³/atom. Energy +21.4 meV/atom.

S25, with 64 atoms in the cell that was calculated:
P1; a 8.364, b 8.554, c 13.672, α 100.6, β 99.0, γ 114.4
Sr 0.834 0.402 0.843
Sr 0.570 0.984 0.642
Sr 0.682 0.603 0.653
Sr 0.333 0.408 0.357
Sr 0.926 0.098 0.401
Sr 0.582 0.906 0.102
Sr 0.178 0.601 0.152
Sr 0.315 0.493 0.895
Li 0.870 0.200 0.039
Li 0.414 0.327 0.732
Li 0.481 0.804 0.814
Li 0.783 0.696 0.939
Li 0.118 0.699 0.786
Li 0.637 0.808 0.464
Li 0.732 0.298 0.572
Li 0.034 0.205 0.691
Li 0.392 0.211 0.549
Li 0.915 0.316 0.235
Li 0.990 0.814 0.322
Li 0.277 0.696 0.439
Li 0.563 0.674 0.255
Li 0.136 0.809 0.966
Li 0.235 0.317 0.066
Li 0.529 0.197 0.188
Th 0.436 0.101 0.903
Th 0.703 0.525 0.116
Th 0.093 0.914 0.604
Th 0.811 0.486 0.393
Th 0.950 0.025 0.866
Th 0.067 0.989 0.145
Th 0.208 0.523 0.614
Th 0.449 0.022 0.364
O 0.666 0.062 0.838
O 0.221 0.152 0.795
O 0.650 0.219 0.071
O 0.054 0.435 0.737
O 0.212 0.079 0.001
O 0.593 0.292 0.675
O 0.043 0.317 0.958
O 0.586 0.416 0.932
O 0.946 0.600 0.574
O 0.449 0.655 0.539
O 0.929 0.737 0.837
O 0.289 0.929 0.498
O 0.449 0.576 0.748
O 0.869 0.792 0.440
O 0.287 0.833 0.710
O 0.866 0.945 0.680
O 0.180 0.067 0.324
O 0.707 0.180 0.294
O 0.172 0.216 0.585
O 0.569 0.441 0.253
O 0.691 0.066 0.493
O 0.088 0.275 0.174
O 0.561 0.330 0.459
O 0.072 0.432 0.428
O 0.442 0.576 0.092
O 0.958 0.684 0.051
O 0.414 0.729 0.330
O 0.824 0.939 0.003
O 0.944 0.566 0.255
O 0.346 0.813 0.923
O 0.811 0.832 0.210
O 0.334 0.945 0.180
Sr has 6 or 7 O at 2.45–2.94 Å; Li has 3 or 4 O at 1.88–2.25 Å (uncounted ones from 2.34); Th has 6 or 7 O at 2.31–2.74 Å.
Volume 13.21 Å³/atom. Energy +21.9 meV/atom.

S26, with 64 atoms in the cell that was calculated:
P1; a 5.960, b 8.585, c 17.054, α 84.6, β 80.2, γ 85.1
Sr 0.068 0.895 0.096
Sr 0.408 0.102 0.413
Sr 0.808 0.392 0.347
Sr 0.145 0.624 0.645
Sr 0.575 0.893 0.592
Sr 0.926 0.105 0.912
Sr 0.352 0.363 0.852
Sr 0.679 0.605 0.161
Li 0.003 0.234 0.209
Li 0.487 0.767 0.291
Li 0.338 0.372 0.252
Li 0.151 0.631 0.254
Li 0.746 0.736 0.458
Li 0.226 0.281 0.544
Li 0.314 0.636 0.773
Li 0.917 0.110 0.505
Li 0.508 0.239 0.710
Li 0.977 0.784 0.795
Li 0.867 0.375 0.751
Li 0.696 0.629 0.755
Li 0.274 0.729 0.960
Li 0.748 0.266 0.048
Li 0.597 0.870 0.000
Li 0.413 0.125 0.008
Th 0.507 0.070 0.188
Th 0.977 0.932 0.320
Th 0.247 0.587 0.434
Th 0.718 0.427 0.566
Th 0.015 0.078 0.684
Th 0.491 0.933 0.819
Th 0.782 0.570 0.936
Th 0.245 0.428 0.070
O 0.303 0.842 0.382
O 0.774 0.968 0.446
O 0.723 0.149 0.282
O 0.209 0.158 0.288
O 0.275 0.848 0.213
O 0.764 0.854 0.219
O 0.198 0.162 0.110
O 0.696 0.037 0.054
O 0.038 0.348 0.645
O 0.538 0.478 0.707
O 0.462 0.650 0.533
O 0.936 0.643 0.537
O 0.011 0.343 0.467
O 0.499 0.362 0.470
O 0.939 0.661 0.361
O 0.438 0.540 0.303
O 0.800 0.843 0.893
O 0.310 0.964 0.949
O 0.234 0.145 0.784
O 0.715 0.163 0.792
O 0.782 0.847 0.716
O 0.266 0.842 0.726
O 0.699 0.157 0.615
O 0.207 0.053 0.562
O 0.550 0.342 0.142
O 0.052 0.464 0.198
O 0.994 0.647 0.031
O 0.484 0.654 0.036
O 0.548 0.342 0.967
O 0.031 0.353 0.970
O 0.463 0.653 0.859
O 0.984 0.550 0.802
Sr has 5 to 7 O at 2.38–3.00 Å (uncounted ones from 2.87); Li has 4 O at 1.85–2.29 Å; Th has 7 O at 2.23–2.58 Å.
Volume 13.34 Å³/atom. Energy +22.3 meV/atom.

S27, with 32 atoms in the cell that was calculated:
P1; a 6.209, b 7.002, c 11.419, α 89.4, β 90.0, γ 89.8
Sr 0.355 0.406 0.390
Sr 0.847 0.600 0.611
Sr 0.642 0.598 0.112
Sr 0.354 0.896 0.894
Li 0.670 0.282 0.849
Li 0.177 0.698 0.158
Li 0.332 0.197 0.161
Li 0.824 0.813 0.838
Li 0.664 0.824 0.336
Li 0.164 0.194 0.660
Li 0.314 0.708 0.660
Li 0.816 0.280 0.348
Th 0.138 0.404 0.889
Th 0.141 0.898 0.391
Th 0.860 0.097 0.112
Th 0.635 0.103 0.613
O 0.393 0.737 0.279
O 0.188 0.138 0.019
O 0.900 0.260 0.733
O 0.609 0.263 0.220
O 0.814 0.364 0.983
O 0.713 0.895 0.985
O 0.288 0.599 0.018
O 0.089 0.684 0.784
O 0.399 0.236 0.772
O 0.191 0.648 0.513
O 0.913 0.806 0.228
O 0.590 0.820 0.716
O 0.800 0.905 0.476
O 0.694 0.352 0.490
O 0.299 0.106 0.524
O 0.089 0.190 0.276
Sr has 6 O at 2.42–2.76 Å; Li has 3 O at 1.86–2.01 Å; Th has 6 O at 2.24–2.53 Å.
Volume 15.51 Å³/atom. Energy +22.7 meV/atom.

S28, with 32 atoms in the cell that was calculated:
P1; a 6.677, b 9.146, c 9.157, α 85.2, β 70.3, γ 70.5
Sr 0.747 0.077 0.968
Sr 0.768 0.533 0.929
Sr 0.244 0.225 0.321
Sr 0.743 0.575 0.474
Li 0.295 0.410 0.990
Li 0.220 0.516 0.594
Li 0.704 0.353 0.274
Li 0.804 0.732 0.159
Li 0.288 0.920 0.491
Li 0.213 0.022 0.095
Li 0.715 0.841 0.772
Li 0.799 0.238 0.661
Th 0.245 0.717 0.826
Th 0.264 0.680 0.292
Th 0.767 0.044 0.424
Th 0.272 0.179 0.786
O 0.312 0.200 0.029
O 0.617 0.681 0.736
O 0.228 0.454 0.796
O 0.654 0.571 0.221
O 0.324 0.594 0.043
O 0.902 0.272 0.817
O 0.165 0.484 0.416
O 0.857 0.785 0.938
O 0.286 0.713 0.553
O 0.668 0.168 0.228
O 0.181 0.955 0.309
O 0.681 0.059 0.700
O 0.375 0.083 0.534
O 0.871 0.790 0.330
O 0.183 0.967 0.909
O 0.814 0.281 0.450
Sr has 6 O at 2.42–2.75 Å; Li has 3 O at 1.85–2.01 Å; Th has 6 O at 2.21–2.50 Å.
Volume 15.50 Å³/atom. Energy +23.0 meV/atom.

S29, with 64 atoms in the cell that was calculated:
P1; a 5.965, b 8.553, c 17.115, α 93.4, β 99.9, γ 95.6
Sr 0.820 0.890 0.903
Sr 0.169 0.109 0.593
Sr 0.828 0.395 0.659
Sr 0.203 0.623 0.354
Sr 0.838 0.894 0.407
Sr 0.162 0.106 0.086
Sr 0.773 0.361 0.146
Sr 0.160 0.609 0.838
Li 0.781 0.226 0.792
Li 0.222 0.765 0.706
Li 0.431 0.397 0.752
Li 0.425 0.876 0.505
Li 0.802 0.737 0.542
Li 0.225 0.270 0.456
Li 0.914 0.637 0.226
Li 0.614 0.136 0.499
Li 0.794 0.246 0.292
Li 0.234 0.783 0.206
Li 0.245 0.354 0.242
Li 0.544 0.612 0.245
Li 0.763 0.729 0.041
Li 0.197 0.267 0.951
Li 0.391 0.869 0.999
Li 0.573 0.123 0.990
Th 0.296 0.076 0.811
Th 0.697 0.915 0.685
Th 0.314 0.569 0.569
Th 0.713 0.436 0.432
Th 0.317 0.076 0.317
Th 0.695 0.932 0.181
Th 0.275 0.571 0.063
Th 0.685 0.428 0.929
O 0.315 0.839 0.609
O 0.755 0.965 0.549
O 0.982 0.140 0.716
O 0.495 0.160 0.712
O 0.493 0.860 0.787
O 0.008 0.852 0.781
O 0.684 0.159 0.891
O 0.240 0.037 0.946
O 0.314 0.345 0.357
O 0.784 0.485 0.299
O 0.005 0.651 0.468
O 0.519 0.659 0.462
O 0.512 0.344 0.532
O 0.016 0.351 0.526
O 0.696 0.658 0.631
O 0.226 0.533 0.692
O 0.312 0.844 0.109
O 0.743 0.966 0.052
O 0.003 0.161 0.218
O 0.503 0.155 0.208
O 0.508 0.845 0.285
O 0.016 0.848 0.273
O 0.696 0.162 0.385
O 0.257 0.033 0.443
O 0.311 0.348 0.857
O 0.770 0.451 0.807
O 0.976 0.651 0.971
O 0.480 0.658 0.965
O 0.470 0.340 0.033
O 0.991 0.353 0.032
O 0.675 0.651 0.143
O 0.202 0.550 0.198
Sr has 6 or 7 O at 2.38–2.97 Å (uncounted ones from 2.94); Li has 3 or 4 O at 1.85–2.25 Å; Th has 7 O at 2.25–2.58 Å.
Volume 13.33 Å³/atom. Energy +23.3 meV/atom.

S30, with 32 atoms in the cell that was calculated:
P1; a 5.883, b 8.330, c 8.838, α 92.8, β 97.7, γ 98.4
Sr 0.204 0.886 0.946
Sr 0.202 0.452 0.858
Sr 0.801 0.138 0.041
Sr 0.197 0.386 0.436
Li 0.675 0.442 0.786
Li 0.330 0.580 0.204
Li 0.624 0.752 0.863
Li 0.349 0.266 0.098
Li 0.672 0.932 0.269
Li 0.311 0.087 0.714
Li 0.617 0.245 0.353
Li 0.370 0.785 0.629
Th 0.798 0.577 0.116
Th 0.790 0.086 0.625
Th 0.199 0.947 0.362
Th 0.782 0.633 0.544
O 0.054 0.655 0.364
O 0.579 0.355 0.967
O 0.459 0.685 0.043
O 0.460 0.577 0.666
O 0.069 0.145 0.838
O 0.896 0.640 0.870
O 0.887 0.387 0.620
O 0.085 0.398 0.130
O 0.555 0.959 0.792
O 0.564 0.845 0.459
O 0.428 0.163 0.527
O 0.430 0.071 0.191
O 0.581 0.478 0.320
O 0.911 0.122 0.381
O 0.932 0.874 0.145
O 0.062 0.885 0.607
Sr has 6 or 7 O at 2.44–2.99 Å (uncounted ones from 3.00); Li has 3 or 4 O at 1.90–2.23 Å; Th has 6 or 7 O at 2.31–2.52 Å.
Volume 13.24 Å³/atom. Energy +23.3 meV/atom.

The lowest state's formation energy from the elements is -2.820 eV per atom. It lies at +21.6 meV/atom against the lowest mixture of the competing phases that were tried. At 0 K in this potential, SrLi2ThO4 is unstable against decomposition into SrO, ThO2 and Li2O. In this potential, at 100, 200, 300, 450, 600 and 750 K SrLi2ThO4 is unstable, and would split into Li2O, SrO and ThO2; at 900 K it is within 5 meV/atom of Li2O, SrO and ThO2, which is taken as too close to call.
